# Isotope shifts of the vibrations: BaSrV3PbO9, polymorph F1

The nominal charges in BaSrV3PbO9 are Ba +2, Sr +2, V +4, Pb +2 and O -2.

## Ordering F1-79 (P1)

It stands for 63% of the polymorph at 300 K. Its modes are its own, so what follows isn't averaged with other orderings.

The modes are from r²SCAN+rVV10 with a Hubbard U of 5.06 eV on V, in our DFT code. The log of the vibrations tells of the spins and the U.

Changing an isotope changes the masses and leaves the force constants alone, so the shifts show which atoms each line belongs to. The dynamical matrix was built again from the force constants that were calculated for the vibrations at Γ, with each of the elements below in turn given another mass, and modes were paired by the overlap of their eigenvectors. A star marks a pair whose squared overlap is under 0.7, where the new mass mixes neighbouring modes and the shift means little. The masses are physical constants.

| Element | Usual mass (amu) | Substituted mass (amu) |
| --- | --- | --- |
| O | 15.999 | 17.999 |
| Sr | 87.620 | 85.909 |
| Ba | 137.327 | 133.905 |

| cm⁻¹ | Symmetry | O's share (%), and shift with ¹⁸O (cm⁻¹) | Sr's share (%), and shift with ⁸⁶Sr (cm⁻¹) | Ba's share (%), and shift with ¹³⁴Ba (cm⁻¹) |
| --- | --- | --- | --- | --- |
| 20.4 | A | 3, -0.04 | 1, 0.00 | 1, 0.00 |
| 23.4 | A | 11, -0.16 | 2, 0.00 | 2, 0.01 |
| 34.4 | A | 5, -0.12 | 3, 0.01 | 3, 0.01 |
| 38.0 | A | 5, -0.11 | 0, 0.00 | 5, 0.02 |
| 40.6 | A | 3, -0.08 | 1, 0.01 | 3, 0.01 |
| 42.1 | A | 8, -0.23 | 2, 0.01 | 5, 0.03 |
| 46.4 | A | 15, -0.60 | 3, 0.01 | 5, 0.03 |
| 50.2 | A | 79, -2.06 | 4, 0.02 | 1, 0.00 |
| 52.3 | A | 17, -0.53 | 2, 0.01 | 11, 0.07 |
| 62.2 | A | 22, -0.97* | 18, 0.11 | 22, 0.17 |
| 62.6 | A | 28, -0.98* | 21, 0.13 | 22, 0.17 |
| 65.9 | A | 14, -0.57 | 11, 0.07 | 12, 0.10 |
| 69.4 | A | 9, -0.54 | 5, 0.03 | 3, 0.03 |
| 73.5 | A | 66, -2.72 | 6, 0.04 | 9, 0.08 |
| 76.8 | A | 7, -0.37 | 3, 0.02 | 8, 0.07 |
| 78.5 | A | 11, -0.50 | 9, 0.07 | 3, 0.02 |
| 79.3 | A | 34, -1.65 | 13, 0.10 | 22, 0.21 |
| 83.9 | A | 55, -2.67 | 10, 0.08 | 14, 0.15 |
| 90.4 | A | 79, -4.17 | 7, 0.06 | 7, 0.08 |
| 93.7 | A | 45, -2.96 | 10, 0.09 | 35, 0.40 |
| 99.7 | A | 42, -2.21 | 28, 0.27 | 15, 0.18 |
| 103.9 | A | 11, -0.73 | 26, 0.26 | 45, 0.58 |
| 104.8 | A | 24, -0.57 | 24, 0.23 | 37, 0.44 |
| 105.7 | A | 61, -4.96* | 15, 0.15 | 16, 0.27 |
| 108.8 | A | 13, -0.67 | 62, 0.67 | 15, 0.20 |
| 110.2 | A | 13, -0.73* | 44, 0.47 | 31, 0.44 |
| 111.5 | A | 39, -2.34* | 22, 0.25 | 25, 0.36 |
| 113.1 | A | 18, -1.33 | 41, 0.46 | 27, 0.39 |
| 115.0 | A | 4, -0.32 | 63, 0.72 | 29, 0.42 |
| 123.5 | A | 23, -2.46* | 26, 0.33 | 32, 0.47 |
| 126.5 | A | 30, -4.26* | 4, 0.04 | 63, 0.82 |
| 128.5 | A | 25, -3.82* | 48, 0.51 | 21, 0.40 |
| 130.3 | A | 56, -2.53* | 21, 0.31 | 20, 0.44 |
| 131.6 | A | 57, -3.08* | 15, 0.20 | 23, 0.37 |
| 133.3 | A | 37, -0.21* | 51, 0.62 | 7, 0.11 |
| 133.5 | A | 7, -1.05* | 13, 0.16 | 74, 1.19 |
| 134.9 | A | 13, -0.39 | 78, 1.22 | 4, 0.12 |
| 135.1 | A | 44, -5.58* | 41, 0.50* | 9, 0.18 |
| 138.1 | A | 48, -4.32* | 12, 0.16 | 26, 0.48 |
| 141.5 | A | 28, -0.87 | 22, 0.24 | 44, 0.97* |
| 141.9 | A | 61, -5.37* | 13, 0.24 | 16, 0.10* |
| 146.6 | A | 42, -3.45 | 21, 0.29 | 20, 0.38 |
| 147.8 | A | 42, -3.69 | 25, 0.38 | 21, 0.40 |
| 149.5 | A | 17, -1.02 | 38, 0.57 | 40, 0.78 |
| 150.8 | A | 44, -3.88 | 22, 0.33 | 25, 0.47 |
| 154.5 | A | 22, -2.49 | 17, 0.26 | 12, 0.27 |
| 156.3 | A | 34, -2.48* | 25, 0.40 | 13, 0.26 |
| 158.4 | A | 59, -5.91 | 10, 0.16 | 14, 0.28 |
| 160.8 | A | 30, -3.22 | 31, 0.50 | 24, 0.48 |
| 162.8 | A | 32, -2.89* | 29, 0.43 | 15, 0.32 |
| 163.7 | A | 35, -4.58* | 11, 0.17 | 12, 0.26 |
| 166.2 | A | 21, -1.08 | 50, 1.03 | 12, 0.26 |
| 166.6 | A | 31, -3.66* | 9, 0.00 | 14, 0.30 |
| 170.8 | A | 22, -2.45 | 5, 0.09 | 5, 0.11 |
| 174.4 | A | 43, -4.66 | 2, 0.04 | 8, 0.17 |
| 176.6 | A | 49, -4.66 | 7, 0.12 | 11, 0.24 |
| 176.9 | A | 34, -3.42 | 1, 0.02 | 22, 0.51 |
| 180.2 | A | 46, -3.93* | 2, 0.04 | 9, 0.20 |
| 184.7 | A | 71, -9.47* | 4, 0.08 | 4, 0.09 |
| 187.5 | A | 54, -5.68 | 2, 0.03 | 17, 0.42 |
| 190.0 | A | 42, -3.05 | 12, 0.24 | 8, 0.20 |
| 194.3 | A | 46, -5.44 | 1, 0.02 | 5, 0.11 |
| 198.9 | A | 18, -2.36* | 2, 0.05 | 2, 0.06 |
| 202.0 | A | 31, -4.63* | 4, 0.08 | 15, 0.32 |
| 202.8 | A | 38, -3.01* | 2, 0.04 | 9, 0.29 |
| 207.5 | A | 57, -6.68 | 3, 0.07 | 3, 0.08 |
| 215.6 | A | 69, -8.42 | 1, 0.02 | 1, 0.02 |
| 219.3 | A | 62, -7.40 | 1, 0.01 | 2, 0.04 |
| 227.2 | A | 72, -9.55 | 1, 0.02 | 1, 0.04 |
| 230.7 | A | 78, -9.99 | 1, 0.01 | 1, 0.04 |
| 234.4 | A | 38, -5.79* | 3, 0.06 | 2, 0.05 |
| 240.6 | A | 73, -9.78* | 1, 0.01 | 1, 0.03 |
| 243.1 | A | 58, -9.09 | 1, 0.02 | 1, 0.04 |
| 246.2 | A | 52, -6.33 | 2, 0.04 | 1, 0.04 |
| 249.6 | A | 83, -12.29 | 0, 0.01 | 1, 0.02 |
| 255.5 | A | 41, -6.33 | 1, 0.04 | 2, 0.08 |
| 257.6 | A | 33, -5.95 | 0, 0.00 | 0, 0.02 |
| 263.9 | A | 15, -3.41* | 0, 0.00 | 0, 0.00 |
| 269.7 | A | 82, -12.90 | 0, 0.01 | 2, 0.06 |
| 273.8 | A | 56, -7.33* | 0, 0.00 | 0, 0.01 |
| 274.2 | A | 74, -12.75* | 0, 0.00 | 0, 0.02 |
| 279.4 | A | 93, -14.92 | 0, 0.00 | 0, 0.01 |
| 283.4 | A | 82, -13.34 | 0, 0.00 | 1, 0.02 |
| 290.4 | A | 84, -14.75* | 0, 0.00 | 0, 0.00 |
| 291.0 | A | 87, -14.24* | 0, 0.00 | 0, 0.01 |
| 291.5 | A | 85, -14.12* | 0, 0.00 | 0, 0.01 |
| 294.9 | A | 92, -15.73 | 0, 0.00 | 0, 0.01 |
| 295.8 | A | 86, -13.68 | 0, 0.00 | 0, 0.00 |
| 297.2 | A | 57, -9.19* | 0, 0.01 | 0, 0.00 |
| 299.4 | A | 86, -15.15 | 0, 0.00 | 0, 0.01 |
| 302.2 | A | 88, -15.06 | 0, 0.00 | 0, 0.01 |
| 303.6 | A | 93, -16.24* | 0, 0.00 | 0, 0.01 |
| 306.3 | A | 92, -15.79 | 0, 0.00 | 0, 0.01 |
| 308.2 | A | 82, -13.19* | 0, 0.00 | 0, 0.01 |
| 308.7 | A | 92, -16.39* | 0, 0.00 | 1, 0.03 |
| 313.0 | A | 94, -16.80 | 0, 0.00 | 0, 0.01 |
| 314.8 | A | 95, -16.95 | 0, 0.00 | 0, 0.01 |
| 317.2 | A | 79, -12.67* | 0, 0.01 | 0, 0.01 |
| 317.6 | A | 91, -17.52 | 0, 0.00 | 0, 0.01 |
| 318.5 | A | 93, -17.94 | 0, 0.00 | 0, 0.01 |
| 322.0 | A | 74, -11.64* | 0, 0.01 | 0, 0.02 |
| 323.8 | A | 96, -18.28 | 0, 0.00 | 0, 0.00 |
| 326.2 | A | 96, -18.12 | 0, 0.00 | 0, 0.02 |
| 332.9 | A | 97, -18.50 | 0, 0.00 | 0, 0.00 |
| 338.8 | A | 94, -18.74 | 0, 0.00 | 0, 0.01 |
| 342.1 | A | 15, -2.79 | 0, 0.00 | 0, 0.00 |
| 351.6 | A | 73, -15.92 | 0, 0.02 | 0, 0.02 |
| 355.0 | A | 78, -16.69 | 0, 0.01 | 1, 0.05 |
| 358.5 | A | 79, -16.78 | 0, 0.01 | 1, 0.03 |
| 361.7 | A | 13, -3.20 | 0, 0.00 | 0, 0.00 |
| 362.5 | A | 77, -17.18 | 0, 0.01 | 1, 0.02 |
| 373.5 | A | 52, -12.44* | 0, 0.01 | 0, 0.01 |
| 377.9 | A | 56, -14.54 | 0, 0.01 | 1, 0.03 |
| 382.5 | A | 55, -15.24 | 0, 0.01 | 0, 0.02 |
| 386.4 | A | 47, -10.17* | 0, 0.00 | 0, 0.01 |
| 388.6 | A | 55, -15.13* | 0, 0.01 | 0, 0.02 |
| 395.4 | A | 55, -19.44* | 0, 0.00 | 0, 0.00 |
| 397.0 | A | 44, -8.18* | 0, 0.00 | 0, 0.01 |
| 402.0 | A | 71, -9.91* | 0, 0.01 | 0, 0.01 |
| 402.3 | A | 80, -21.53* | 0, 0.01 | 0, 0.01 |
| 403.5 | A | 65, -17.51* | 0, 0.01 | 0, 0.00 |
| 404.8 | A | 53, -10.45 | 0, 0.00 | 0, 0.00 |
| 407.7 | A | 62, -14.96* | 0, 0.01 | 0, 0.01 |
| 409.9 | A | 95, -24.15* | 0, 0.00 | 0, 0.00 |
| 413.7 | A | 75, -17.13* | 0, 0.00 | 0, 0.01 |
| 416.7 | A | 66, -12.21* | 0, 0.00 | 0, 0.01 |
| 417.6 | A | 98, -22.63* | 0, 0.00 | 0, 0.00 |
| 423.5 | A | 45, -6.93* | 1, 0.04 | 0, 0.01 |
| 424.1 | A | 50, -12.89* | 1, 0.03 | 0, 0.02 |
| 424.9 | A | 45, -10.63* | 1, 0.03 | 0, 0.03 |
| 429.7 | A | 96, -24.14 | 0, 0.00 | 0, 0.00 |
| 430.6 | A | 86, -21.43* | 0, 0.00 | 0, 0.00 |
| 433.0 | A | 38, -7.97 | 1, 0.03 | 1, 0.04 |
| 441.2 | A | 78, -23.19* | 1, 0.04 | 0, 0.01 |
| 443.4 | A | 76, -13.63* | 1, 0.04 | 0, 0.01 |
| 444.5 | A | 89, -22.16 | 0, 0.01 | 0, 0.00 |
| 452.1 | A | 50, -9.99 | 2, 0.08 | 0, 0.00 |
| 454.2 | A | 96, -25.60 | 0, 0.00 | 0, 0.00 |
| 460.5 | A | 86, -23.29 | 0, 0.00 | 0, 0.00 |
| 468.9 | A | 85, -23.83* | 0, 0.00 | 0, 0.01 |
| 469.6 | A | 84, -21.37* | 0, 0.01 | 0, 0.00 |
| 477.1 | A | 90, -24.22 | 0, 0.00 | 0, 0.01 |
| 489.7 | A | 89, -25.13 | 0, 0.00 | 0, 0.00 |
| 501.2 | A | 92, -26.23 | 0, 0.01 | 0, 0.00 |
| 506.4 | A | 88, -25.23 | 0, 0.02 | 0, 0.00 |
| 511.2 | A | 88, -25.65 | 0, 0.01 | 0, 0.00 |
| 512.2 | A | 78, -24.02* | 0, 0.00 | 0, 0.02 |
| 513.0 | A | 88, -25.92 | 0, 0.00 | 0, 0.01 |
| 517.1 | A | 92, -26.97 | 0, 0.00 | 0, 0.00 |
| 519.4 | A | 95, -28.33 | 0, 0.00 | 0, 0.00 |
| 521.3 | A | 93, -25.15* | 0, 0.00 | 0, 0.00 |
| 522.2 | A | 96, -28.15* | 0, 0.00 | 0, 0.00 |
| 526.2 | A | 90, -27.66 | 0, 0.01 | 0, 0.00 |
| 526.8 | A | 96, -28.50 | 0, 0.00 | 0, 0.00 |
| 528.1 | A | 90, -27.09 | 0, 0.00 | 0, 0.01 |
| 529.2 | A | 86, -23.68 | 0, 0.01 | 0, 0.00 |
| 539.3 | A | 87, -28.60* | 0, 0.00 | 0, 0.00 |
| 540.6 | A | 86, -24.58* | 0, 0.00 | 0, 0.00 |
| 542.1 | A | 84, -28.17* | 0, 0.00 | 0, 0.01 |
| 544.8 | A | 84, -24.48* | 0, 0.00 | 0, 0.01 |
| 549.7 | A | 89, -25.08* | 0, 0.00 | 0, 0.00 |
| 553.3 | A | 95, -30.76 | 0, 0.00 | 0, 0.00 |
| 556.5 | A | 79, -25.98* | 0, 0.01 | 0, 0.01 |
| 558.8 | A | 84, -26.36 | 0, 0.01 | 0, 0.00 |
| 561.0 | A | 85, -25.90* | 0, 0.00 | 0, 0.00 |
| 572.7 | A | 88, -26.46 | 0, 0.00 | 0, 0.00 |
| 679.4 | A | 87, -33.83 | 0, 0.00 | 1, 0.06 |
| 692.3 | A | 88, -34.55 | 0, 0.00 | 0, 0.03 |
| 729.9 | A | 92, -38.05 | 0, 0.02 | 0, 0.01 |
| 751.2 | A | 89, -37.98 | 0, 0.03 | 0, 0.00 |
| 764.8 | A | 99, -43.30 | 0, 0.00 | 0, 0.00 |
| 772.3 | A | 99, -43.68 | 0, 0.00 | 0, 0.00 |
| 775.6 | A | 96, -42.97 | 0, 0.01 | 0, 0.00 |
| 785.1 | A | 94, -41.78 | 0, 0.04 | 0, 0.00 |
| 793.6 | A | 98, -44.37 | 0, 0.00 | 0, 0.00 |
| 800.3 | A | 97, -44.02 | 0, 0.00 | 0, 0.00 |
| 817.2 | A | 99, -46.34 | 0, 0.00 | 0, 0.00 |

For a small change of mass, or a mode that the element dominates, and unless the mode mixes with a near one of its own symmetry, a shift is close to ω[√(1 − s(1 − m/m′)) − 1], where m and m′ are the two masses and s is the element's share of the kinetic energy. That is exact for a diatomic molecule, and for any mode to first order in the change of mass. For the mode at 817 cm⁻¹ (A) with ¹⁸O that is 817.2 × [√(1 − 0.992 × 0.1111) − 1] = -46.36 cm⁻¹, against -46.34 from the whole matrix. The shifts are harmonic, and leave out the change of volume and the disorder of a mixture of isotopes.

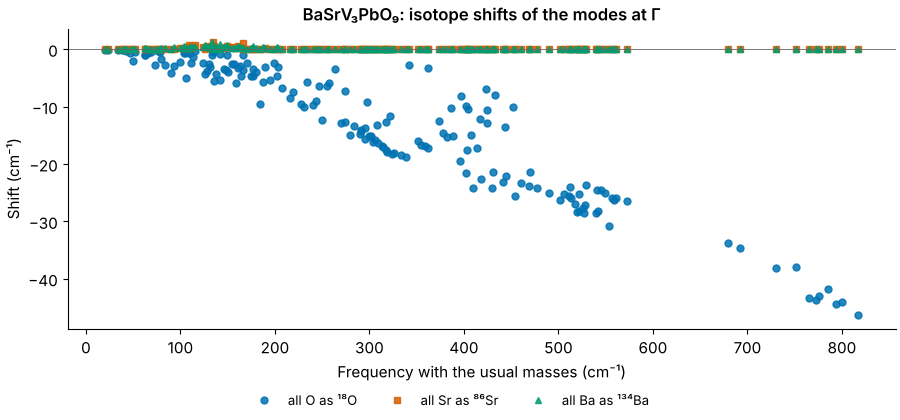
How far each real mode at Γ of ordering F1-79 (P1) moves when all atoms of one element are given another isotope's mass.

## Ordering F1-491 (P1)

It stands for 17% of the polymorph at 300 K. Its modes are its own, so what follows isn't averaged with other orderings.

The modes are from r²SCAN+rVV10 with a Hubbard U of 5.06 eV on V, in our DFT code. The log of the vibrations tells of the spins and the U. The mode at 44.4i cm⁻¹ (A) is imaginary by more than its noise of 4.1 cm⁻¹. The energy falls along an imaginary mode, so by these force constants the relaxed structure is a saddle point and not a minimum. A harmonic calculation doesn't tell how far the atoms would move, or whether thermal or zero-point motion would keep this structure on average. There is no test on a finer k-mesh or at a higher cutoff of the mode at 44.4i cm⁻¹ (A). Such modes are left out below.

Changing an isotope changes the masses and leaves the force constants alone, so the shifts show which atoms each line belongs to. The dynamical matrix was built again from the force constants that were calculated for the vibrations at Γ, with each of the elements below in turn given another mass, and modes were paired by the overlap of their eigenvectors. A star marks a pair whose squared overlap is under 0.7, where the new mass mixes neighbouring modes and the shift means little. The masses are physical constants.

| Element | Usual mass (amu) | Substituted mass (amu) |
| --- | --- | --- |
| O | 15.999 | 17.999 |
| Sr | 87.620 | 85.909 |
| Ba | 137.327 | 133.905 |

| cm⁻¹ | Symmetry | O's share (%), and shift with ¹⁸O (cm⁻¹) | Sr's share (%), and shift with ⁸⁶Sr (cm⁻¹) | Ba's share (%), and shift with ¹³⁴Ba (cm⁻¹) |
| --- | --- | --- | --- | --- |
| 20.2 | A | 8, -0.10 | 2, 0.00 | 3, 0.01 |
| 29.6 | A | 1, -0.02 | 3, 0.01 | 1, 0.00 |
| 33.7 | A | 8, -0.17 | 3, 0.01 | 5, 0.02 |
| 40.7 | A | 8, -0.21 | 2, 0.01 | 7, 0.03 |
| 48.1 | A | 9, -0.29 | 0, 0.00 | 1, 0.01 |
| 48.8 | A | 12, -0.42 | 1, 0.01 | 1, 0.01 |
| 49.4 | A | 7, -0.18 | 2, 0.01 | 1, 0.01 |
| 54.0 | A | 13, -0.45 | 9, 0.05 | 7, 0.05 |
| 62.0 | A | 24, -0.90 | 7, 0.04 | 42, 0.32 |
| 66.6 | A | 22, -0.92 | 7, 0.04 | 44, 0.37 |
| 68.5 | A | 15, -0.78 | 7, 0.05 | 6, 0.05 |
| 69.5 | A | 22, -0.95 | 38, 0.26 | 15, 0.13 |
| 70.2 | A | 6, -0.29 | 7, 0.05 | 1, 0.01 |
| 71.6 | A | 22, -1.06 | 32, 0.22 | 13, 0.11 |
| 75.6 | A | 78, -3.24 | 2, 0.01 | 2, 0.02 |
| 76.8 | A | 71, -2.96 | 3, 0.02 | 6, 0.06 |
| 81.7 | A | 21, -0.98 | 8, 0.06 | 15, 0.15 |
| 84.5 | A | 37, -1.82 | 12, 0.10 | 0, 0.00 |
| 95.8 | A | 73, -4.32 | 10, 0.09 | 8, 0.09 |
| 99.8 | A | 26, -1.86 | 22, 0.21 | 38, 0.47 |
| 103.3 | A | 12, -0.78 | 31, 0.31 | 30, 0.38 |
| 105.8 | A | 86, -5.23 | 7, 0.07 | 1, 0.01 |
| 106.3 | A | 13, -0.85 | 45, 0.45 | 31, 0.40 |
| 109.8 | A | 19, -1.01 | 52, 0.59 | 20, 0.29 |
| 111.8 | A | 12, -0.93 | 69, 0.76 | 12, 0.18 |
| 113.9 | A | 68, -4.43 | 14, 0.15 | 9, 0.13 |
| 123.3 | A | 22, -1.64 | 16, 0.17 | 41, 0.57 |
| 126.1 | A | 22, -2.36 | 13, 0.14 | 57, 0.92 |
| 126.5 | A | 36, -1.45* | 39, 0.43 | 13, 0.18 |
| 127.7 | A | 31, -5.90* | 54, 0.60 | 10, 0.15 |
| 128.5 | A | 5, -0.31 | 47, 0.64 | 41, 0.70 |
| 128.8 | A | 30, -3.09* | 50, 0.70 | 12, 0.20 |
| 130.0 | A | 26, -1.74* | 30, 0.38 | 39, 0.59 |
| 130.9 | A | 18, -0.97 | 23, 0.30 | 53, 0.84 |
| 133.2 | A | 11, -0.37* | 24, 0.29 | 57, 0.95 |
| 134.0 | A | 41, -2.49* | 32, 0.48 | 18, 0.34 |
| 135.2 | A | 10, 0.29* | 83, 1.09 | 4, 0.07 |
| 137.1 | A | 44, -2.58 | 28, 0.40 | 20, 0.38 |
| 137.6 | A | 17, -1.17 | 16, 0.23 | 61, 1.07 |
| 139.2 | A | 76, -6.13* | 6, 0.11 | 16, 0.31 |
| 140.6 | A | 32, -2.27 | 25, 0.35 | 20, 0.41 |
| 145.9 | A | 17, -1.78 | 25, 0.37 | 9, 0.17 |
| 150.9 | A | 44, -4.24 | 8, 0.11 | 18, 0.35 |
| 151.5 | A | 19, -1.19* | 10, 0.15 | 62, 1.17 |
| 152.9 | A | 44, -4.11 | 12, 0.19 | 25, 0.49 |
| 154.0 | A | 17, -0.65 | 68, 1.03 | 9, 0.21 |
| 155.9 | A | 46, -4.05 | 11, 0.17 | 18, 0.36 |
| 158.5 | A | 94, -9.95* | 4, 0.09 | 1, 0.01 |
| 163.8 | A | 31, -3.77 | 11, 0.17 | 12, 0.22 |
| 164.3 | A | 36, -3.73 | 13, 0.22 | 16, 0.36 |
| 167.2 | A | 18, -1.12 | 37, 0.61 | 38, 0.80 |
| 168.3 | A | 37, -3.92* | 7, 0.11 | 9, 0.21 |
| 171.1 | A | 96, -9.97 | 2, 0.04 | 1, 0.04 |
| 171.6 | A | 54, -4.44* | 7, 0.12 | 3, 0.06 |
| 173.2 | A | 35, -4.28* | 3, 0.05 | 24, 0.53 |
| 176.1 | A | 46, -4.08 | 6, 0.11 | 16, 0.37 |
| 178.0 | A | 58, -5.33 | 3, 0.06 | 7, 0.17 |
| 183.6 | A | 10, -1.19 | 9, 0.16 | 7, 0.17 |
| 189.6 | A | 36, -4.18 | 0, 0.01 | 16, 0.39 |
| 197.7 | A | 55, -6.56 | 1, 0.02 | 6, 0.15 |
| 198.1 | A | 18, -2.09 | 15, 0.31 | 3, 0.08 |
| 204.0 | A | 37, -4.69 | 2, 0.04 | 5, 0.12 |
| 204.6 | A | 23, -2.84 | 2, 0.05 | 20, 0.52 |
| 204.9 | A | 49, -5.87 | 2, 0.03 | 2, 0.07 |
| 214.5 | A | 72, -8.41 | 1, 0.02 | 1, 0.02 |
| 220.0 | A | 86, -10.67 | 1, 0.02 | 1, 0.03 |
| 220.1 | A | 26, -3.36 | 1, 0.01 | 0, 0.01 |
| 222.0 | A | 73, -8.97 | 0, 0.00 | 1, 0.03 |
| 236.5 | A | 73, -10.44 | 0, 0.01 | 1, 0.04 |
| 240.2 | A | 70, -9.20 | 1, 0.02 | 1, 0.04 |
| 245.6 | A | 86, -12.01 | 0, 0.01 | 1, 0.04 |
| 247.2 | A | 33, -5.20 | 3, 0.08 | 1, 0.04 |
| 258.0 | A | 74, -11.20 | 0, 0.01 | 1, 0.05 |
| 260.5 | A | 43, -7.15 | 1, 0.03 | 3, 0.10 |
| 263.0 | A | 71, -10.67 | 0, 0.01 | 1, 0.04 |
| 267.5 | A | 53, -8.27 | 1, 0.01 | 1, 0.02 |
| 270.0 | A | 20, -2.37* | 0, 0.00 | 1, 0.03 |
| 272.2 | A | 27, -8.45* | 0, 0.00 | 0, 0.01 |
| 277.0 | A | 43, -4.81* | 0, 0.00 | 0, 0.00 |
| 277.7 | A | 88, -14.28 | 0, 0.00 | 0, 0.01 |
| 280.2 | A | 81, -13.35 | 0, 0.00 | 1, 0.05 |
| 283.4 | A | 73, -12.35 | 0, 0.01 | 0, 0.01 |
| 285.2 | A | 65, -10.61 | 0, 0.00 | 0, 0.00 |
| 290.0 | A | 78, -12.27 | 0, 0.00 | 0, 0.00 |
| 292.7 | A | 87, -14.76* | 0, 0.00 | 0, 0.00 |
| 293.9 | A | 88, -14.30* | 0, 0.00 | 0, 0.01 |
| 296.4 | A | 93, -15.24* | 0, 0.00 | 0, 0.00 |
| 297.7 | A | 97, -16.14 | 0, 0.00 | 0, 0.00 |
| 298.0 | A | 94, -15.61 | 0, 0.00 | 0, 0.01 |
| 301.0 | A | 84, -14.21 | 0, 0.00 | 0, 0.01 |
| 303.7 | A | 97, -16.89 | 0, 0.00 | 0, 0.00 |
| 306.6 | A | 96, -16.66 | 0, 0.00 | 0, 0.01 |
| 307.1 | A | 97, -16.93 | 0, 0.00 | 0, 0.01 |
| 312.3 | A | 94, -16.78 | 0, 0.00 | 0, 0.00 |
| 312.7 | A | 87, -15.79 | 0, 0.01 | 0, 0.01 |
| 312.8 | A | 98, -17.49 | 0, 0.00 | 0, 0.00 |
| 314.7 | A | 97, -17.11 | 0, 0.00 | 0, 0.00 |
| 316.8 | A | 86, -15.97 | 0, 0.01 | 1, 0.02 |
| 317.3 | A | 99, -17.97 | 0, 0.00 | 0, 0.00 |
| 317.6 | A | 67, -11.18 | 0, 0.00 | 0, 0.01 |
| 324.1 | A | 91, -16.87 | 0, 0.00 | 0, 0.02 |
| 329.6 | A | 95, -17.91 | 0, 0.00 | 0, 0.01 |
| 332.7 | A | 99, -18.79 | 0, 0.00 | 0, 0.02 |
| 340.2 | A | 97, -18.97 | 0, 0.00 | 0, 0.01 |
| 349.5 | A | 8, -1.66 | 0, 0.00 | 0, 0.01 |
| 351.4 | A | 73, -16.26 | 0, 0.01 | 1, 0.07 |
| 353.4 | A | 75, -15.89 | 1, 0.02 | 0, 0.02 |
| 358.0 | A | 83, -17.69 | 0, 0.00 | 1, 0.04 |
| 365.0 | A | 81, -17.80 | 0, 0.01 | 0, 0.02 |
| 369.7 | A | 54, -13.59 | 0, 0.01 | 1, 0.03 |
| 373.0 | A | 60, -14.09 | 0, 0.02 | 1, 0.02 |
| 374.0 | A | 7, -1.83 | 0, 0.00 | 0, 0.00 |
| 380.1 | A | 32, -11.25* | 0, 0.00 | 0, 0.01 |
| 384.7 | A | 58, -14.39* | 0, 0.01 | 1, 0.03 |
| 388.3 | A | 44, -9.16* | 0, 0.01 | 0, 0.01 |
| 389.8 | A | 99, -22.19 | 0, 0.00 | 0, 0.00 |
| 391.3 | A | 53, -14.86* | 0, 0.00 | 1, 0.04 |
| 396.8 | A | 43, -10.51* | 0, 0.00 | 0, 0.01 |
| 401.6 | A | 50, -8.91* | 0, 0.00 | 0, 0.01 |
| 402.6 | A | 21, -3.29 | 0, 0.00 | 0, 0.00 |
| 405.5 | A | 55, -9.68* | 1, 0.02 | 0, 0.01 |
| 407.2 | A | 98, -23.15 | 0, 0.01 | 0, 0.00 |
| 407.9 | A | 69, -18.82* | 0, 0.01 | 0, 0.01 |
| 414.2 | A | 92, -24.16 | 0, 0.00 | 0, 0.00 |
| 415.4 | A | 30, -6.72 | 0, 0.00 | 0, 0.02 |
| 415.8 | A | 99, -23.47 | 0, 0.00 | 0, 0.00 |
| 417.1 | A | 58, -13.88 | 1, 0.03 | 0, 0.02 |
| 421.3 | A | 85, -19.38 | 0, 0.00 | 0, 0.00 |
| 426.2 | A | 63, -14.17* | 1, 0.03 | 0, 0.01 |
| 427.1 | A | 53, -10.81 | 0, 0.02 | 1, 0.03 |
| 430.8 | A | 99, -24.32 | 0, 0.00 | 0, 0.00 |
| 433.0 | A | 44, -9.09 | 1, 0.06 | 1, 0.03 |
| 434.8 | A | 59, -13.10 | 2, 0.07 | 0, 0.02 |
| 439.5 | A | 100, -25.04 | 0, 0.00 | 0, 0.00 |
| 449.9 | A | 52, -11.80 | 2, 0.08 | 0, 0.00 |
| 450.2 | A | 99, -25.50 | 0, 0.00 | 0, 0.00 |
| 452.3 | A | 87, -22.50 | 0, 0.00 | 0, 0.00 |
| 464.8 | A | 84, -22.34 | 0, 0.00 | 0, 0.01 |
| 466.3 | A | 84, -22.50 | 0, 0.01 | 0, 0.00 |
| 469.6 | A | 85, -22.57 | 0, 0.00 | 0, 0.00 |
| 480.1 | A | 96, -25.95 | 0, 0.00 | 0, 0.00 |
| 487.3 | A | 83, -22.70 | 0, 0.01 | 0, 0.01 |
| 491.6 | A | 85, -23.55 | 0, 0.02 | 0, 0.00 |
| 499.7 | A | 98, -27.74 | 0, 0.00 | 0, 0.00 |
| 504.9 | A | 99, -28.25 | 0, 0.00 | 0, 0.00 |
| 506.0 | A | 94, -27.75 | 0, 0.00 | 0, 0.00 |
| 511.0 | A | 83, -24.15 | 0, 0.01 | 0, 0.00 |
| 511.6 | A | 96, -28.62 | 0, 0.00 | 0, 0.00 |
| 515.3 | A | 98, -28.88 | 0, 0.00 | 0, 0.00 |
| 516.9 | A | 80, -23.01* | 0, 0.01 | 0, 0.01 |
| 517.9 | A | 81, -22.23* | 0, 0.01 | 0, 0.01 |
| 518.6 | A | 98, -29.12 | 0, 0.00 | 0, 0.00 |
| 519.5 | A | 93, -27.72 | 0, 0.00 | 0, 0.00 |
| 520.4 | A | 83, -23.80 | 0, 0.02 | 0, 0.01 |
| 526.1 | A | 90, -26.96* | 0, 0.00 | 0, 0.00 |
| 528.8 | A | 97, -29.33* | 0, 0.00 | 0, 0.00 |
| 531.0 | A | 82, -23.59 | 0, 0.01 | 0, 0.01 |
| 531.7 | A | 96, -28.95 | 0, 0.00 | 0, 0.00 |
| 534.4 | A | 97, -29.00 | 0, 0.00 | 0, 0.00 |
| 537.1 | A | 94, -28.22 | 0, 0.00 | 0, 0.00 |
| 545.5 | A | 96, -30.33 | 0, 0.00 | 0, 0.00 |
| 547.1 | A | 89, -27.79 | 0, 0.00 | 0, 0.00 |
| 548.4 | A | 69, -19.98 | 0, 0.01 | 0, 0.01 |
| 562.1 | A | 75, -23.58 | 0, 0.00 | 0, 0.00 |
| 580.4 | A | 83, -26.35 | 0, 0.00 | 0, 0.00 |
| 685.3 | A | 88, -34.39 | 0, 0.00 | 1, 0.06 |
| 709.1 | A | 90, -36.24 | 0, 0.01 | 0, 0.03 |
| 728.4 | A | 89, -36.58 | 0, 0.02 | 0, 0.02 |
| 755.6 | A | 91, -39.03 | 0, 0.02 | 0, 0.00 |
| 758.1 | A | 100, -43.19 | 0, 0.00 | 0, 0.00 |
| 767.8 | A | 99, -43.50 | 0, 0.00 | 0, 0.00 |
| 772.2 | A | 99, -43.63 | 0, 0.00 | 0, 0.00 |
| 784.0 | A | 98, -44.11 | 0, 0.00 | 0, 0.00 |
| 793.4 | A | 88, -39.77 | 1, 0.05 | 0, 0.00 |
| 800.8 | A | 99, -44.83 | 0, 0.00 | 0, 0.00 |
| 810.9 | A | 99, -45.65 | 0, 0.00 | 0, 0.00 |

For a small change of mass, or a mode that the element dominates, and unless the mode mixes with a near one of its own symmetry, a shift is close to ω[√(1 − s(1 − m/m′)) − 1], where m and m′ are the two masses and s is the element's share of the kinetic energy. That is exact for a diatomic molecule, and for any mode to first order in the change of mass. For the mode at 811 cm⁻¹ (A) with ¹⁸O that is 810.9 × [√(1 − 0.987 × 0.1111) − 1] = -45.76 cm⁻¹, against -45.65 from the whole matrix. The shifts are harmonic, and leave out the change of volume and the disorder of a mixture of isotopes.

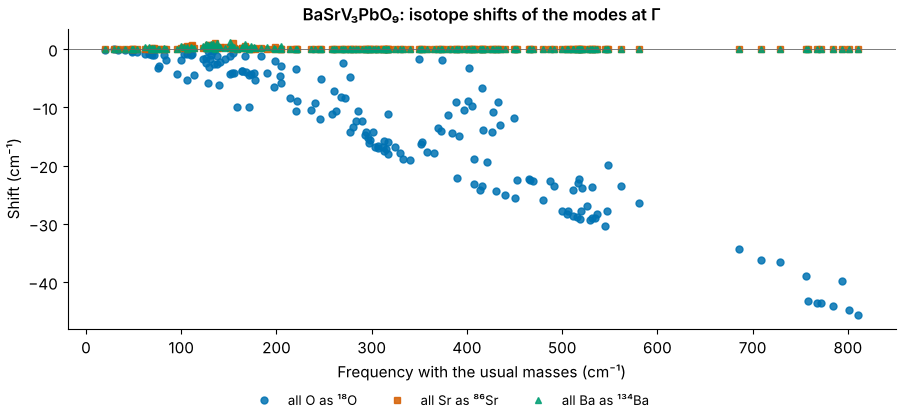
How far each real mode at Γ of ordering F1-491 (P1) moves when all atoms of one element are given another isotope's mass.
